# Thermal expansion and heat capacity: Pd2SCl6, polymorph S2

The nominal charges in Pd2SCl6 are Pd +4, S -2 and Cl -1.

The phonons here are calculated in the learned interatomic potential that was used for the structure search.

A harmonic crystal doesn't expand. A real one does because its frequencies change with strain, so that straining it can lower the phonons' free energy at the cost of some elastic energy. Two routes are taken. The first expands to first order about the static structure, which gives every direction. The second finds the least of the free energy over several volumes, which also gives the bulk modulus against temperature, but it keeps the static shape of the cell at each volume. Neither includes the change of frequency that the phonons' own amplitudes bring.

## Polymorph S2

The structure (P-1, 18 atoms) was taken from DFT and relaxed again in the learned potential, since phonons need a structure at rest in the forces that are used. Its volume went from 24.712 to 24.563 Å³ per atom, a change of −0.6%, and the furthest that an atom moved within the cell was 0.141 Å. The conventional cell is then a = 7.345, b = 7.825 and c = 8.776 Å, with α = 115.8°, β = 98.1° and γ = 95.8°.

The force constants come from moving each of the 18 atoms of the primitive cell by ±0.02 Å along three axes, in a supercell of 1674 atoms whose shortest repeat is 36.6 Å. On a mesh of 10×10×10 wave vectors, which avoids Γ, the frequencies reach 15.71 THz and average 6.06 THz. The lowest is 0.11 THz, so none is imaginary.

The mesh's modes are spread as follows, per atom of the crystal. Each mode is divided among the elements by their shares of its kinetic energy.

| Frequency (THz) | All | S | Cl | Pd |
| --- | --- | --- | --- | --- |
| 0.00 to 0.52 | 0.0230 | 0.0015 | 0.0119 | 0.0096 |
| 0.52 to 1.05 | 0.2020 | 0.0096 | 0.1475 | 0.0449 |
| 1.05 to 1.57 | 0.1979 | 0.0148 | 0.1249 | 0.0582 |
| 1.57 to 2.09 | 0.1428 | 0.0143 | 0.0876 | 0.0409 |
| 2.09 to 2.62 | 0.1382 | 0.0131 | 0.0850 | 0.0401 |
| 2.62 to 3.14 | 0.2310 | 0.0054 | 0.1413 | 0.0843 |
| 3.14 to 3.67 | 0.1536 | 0.0029 | 0.0983 | 0.0524 |
| 3.67 to 4.19 | 0.1610 | 0.0030 | 0.1201 | 0.0379 |
| 4.19 to 4.71 | 0.1769 | 0.0056 | 0.1365 | 0.0348 |
| 4.71 to 5.24 | 0.2594 | 0.0163 | 0.1772 | 0.0659 |
| 5.24 to 5.76 | 0.0920 | 0.0009 | 0.0715 | 0.0196 |
| 6.81 to 7.33 | 0.1111 | 0.0277 | 0.0797 | 0.0037 |
| 7.33 to 7.85 | 0.0333 | 0.0002 | 0.0312 | 0.0019 |
| 7.85 to 8.38 | 0.0333 | 0.0006 | 0.0288 | 0.0040 |
| 8.38 to 8.90 | 0.1556 | 0.0028 | 0.1347 | 0.0180 |
| 8.90 to 9.43 | 0.1333 | 0.0039 | 0.1195 | 0.0099 |
| 9.43 to 9.95 | 0.1222 | 0.0037 | 0.1031 | 0.0155 |
| 9.95 to 10.47 | 0.2544 | 0.0540 | 0.1296 | 0.0709 |
| 10.47 to 11.00 | 0.0456 | 0.0023 | 0.0265 | 0.0167 |
| 11.00 to 11.52 | 0.1111 | 0.0264 | 0.0476 | 0.0372 |
| 14.66 to 15.19 | 0.0951 | 0.0506 | 0.0444 | 0.0001 |
| 15.19 to 15.71 | 0.1271 | 0.0737 | 0.0533 | 0.0002 |

### Heat capacity and entropy

With x = hν/kT, a mode adds k·x²eˣ/(eˣ − 1)² to the heat capacity, k[x/(eˣ − 1) − ln(1 − e⁻ˣ)] to the entropy, and hν/2 + kT ln(1 − e⁻ˣ) to the free energy. These are averaged over the mesh, and given per atom. The mean square frequency is 53.91 THz², which corresponds to a Debye temperature of (h/k)·√(5⟨ν²⟩/3) = 455 K.

| T (K) | Free energy (meV) | Energy (meV) | Entropy (k) | Cv (k) | Cv (J/(g K)) |
| --- | --- | --- | --- | --- | --- |
| 0 | 37.59 | 37.59 | 0.0000 | 0.0000 | 0.0000 |
| 30 | 37.26 | 38.18 | 0.3541 | 0.5524 | 0.0903 |
| 40 | 36.88 | 38.75 | 0.5429 | 0.7683 | 0.1256 |
| 50 | 36.32 | 39.50 | 0.7360 | 0.9662 | 0.1580 |
| 75 | 34.22 | 42.04 | 1.2094 | 1.3793 | 0.2256 |
| 100 | 31.14 | 45.38 | 1.6525 | 1.7044 | 0.2787 |
| 125 | 27.13 | 49.34 | 2.0615 | 1.9602 | 0.3206 |
| 150 | 22.28 | 53.78 | 2.4372 | 2.1590 | 0.3531 |
| 200 | 10.31 | 63.72 | 3.0990 | 2.4318 | 0.3977 |
| 250 | −4.28 | 74.59 | 3.6610 | 2.5982 | 0.4249 |
| 300 | −21.13 | 86.02 | 4.1447 | 2.7039 | 0.4422 |
| 350 | −39.91 | 97.84 | 4.5672 | 2.7740 | 0.4536 |
| 400 | −60.41 | 109.90 | 4.9409 | 2.8225 | 0.4616 |
| 450 | −82.43 | 122.14 | 5.2755 | 2.8572 | 0.4672 |
| 500 | −105.83 | 134.51 | 5.5779 | 2.8828 | 0.4714 |
| 600 | −156.24 | 159.51 | 6.1068 | 2.9172 | 0.4770 |
| 700 | −210.85 | 184.75 | 6.5582 | 2.9385 | 0.4805 |
| 800 | −269.10 | 210.13 | 6.9516 | 2.9526 | 0.4828 |
| 900 | −330.53 | 235.62 | 7.3000 | 2.9624 | 0.4844 |
| 1000 | −394.81 | 261.18 | 7.6125 | 2.9694 | 0.4856 |

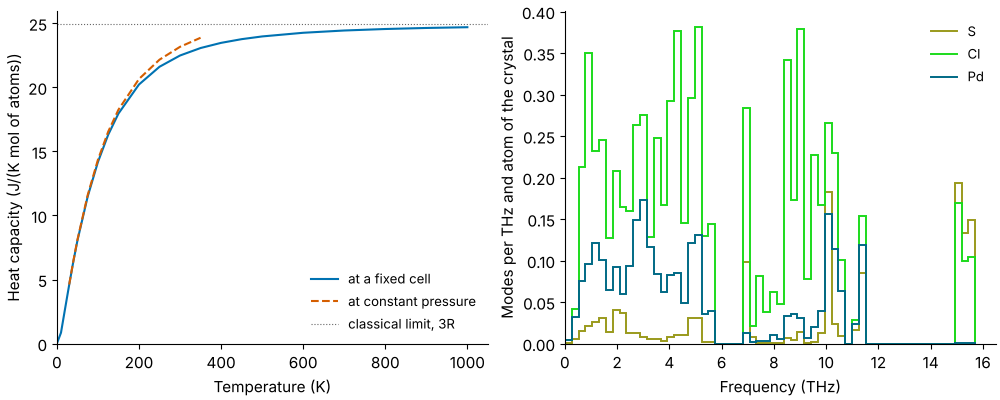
The lattice's heat capacity in S2 (left), and the density of the phonons from which it comes, divided among the elements by their shares of each mode's kinetic energy (right). The curve at constant pressure ends before the strain from warming passes 1.7% in the mean or 3% in one direction.

### Stiffness

The cell was strained by ±0.6% in each of the six Voigt directions, with shears as engineering strains, and its atoms were relaxed each time. x, y and z are the Cartesian axes in which the conventional cell's unit vectors are a = (1.000, 0.001, 0.000), b = (−0.102, 0.995, 0.000), c = (−0.140, −0.452, 0.881). Stresses are in GPa, and positive in tension.

| Strain | xx | yy | zz | yz | xz | xy | Energy (meV/atom) | Largest shift (Å) |
| --- | --- | --- | --- | --- | --- | --- | --- | --- |
| +xx | 0.178 | 0.038 | 0.032 | −0.004 | −0.006 | −0.018 | 0.083 | 0.017 |
| −xx | −0.190 | −0.040 | −0.034 | 0.004 | 0.006 | 0.019 | 0.087 | 0.017 |
| +yy | 0.035 | 0.099 | 0.028 | 0.002 | −0.002 | 0.000 | 0.046 | 0.030 |
| −yy | −0.043 | −0.112 | −0.030 | −0.004 | 0.004 | 0.000 | 0.050 | 0.031 |
| +zz | 0.031 | 0.027 | 0.163 | −0.015 | −0.005 | 0.000 | 0.077 | 0.011 |
| −zz | −0.035 | −0.030 | −0.180 | 0.015 | 0.006 | 0.000 | 0.082 | 0.011 |
| +yz | −0.005 | 0.002 | −0.015 | 0.016 | −0.002 | 0.001 | 0.007 | 0.013 |
| −yz | 0.003 | −0.004 | 0.014 | −0.017 | 0.002 | −0.001 | 0.008 | 0.013 |
| +xz | −0.006 | −0.004 | −0.007 | −0.002 | 0.031 | 0.009 | 0.014 | 0.011 |
| −xz | 0.005 | 0.002 | 0.005 | 0.002 | −0.031 | −0.009 | 0.015 | 0.011 |
| +xy | −0.020 | −0.001 | −0.001 | 0.001 | 0.010 | 0.027 | 0.012 | 0.019 |
| −xy | 0.017 | −0.001 | 0.000 | −0.001 | −0.009 | −0.025 | 0.012 | 0.020 |

Each column of the stiffness is the difference between two such stresses over 0.012. So C₁₁ = (0.178 − (−0.190))/0.012 = 30.7 GPa. Making the matrix symmetric and giving it the relaxed structure's symmetry changes no entry by more than 0.1 GPa.

| C (GPa) | xx | yy | zz | yz | xz | xy |
| --- | --- | --- | --- | --- | --- | --- |
| xx | 30.7 | 6.5 | 5.5 | −0.7 | −0.9 | −3.1 |
| yy | 6.5 | 17.6 | 4.8 | 0.5 | −0.5 | 0.0 |
| zz | 5.5 | 4.8 | 28.6 | −2.4 | −1.0 | 0.0 |
| yz | −0.7 | 0.5 | −2.4 | 2.7 | −0.4 | 0.2 |
| xz | −0.9 | −0.5 | −1.0 | −0.4 | 5.2 | 1.6 |
| xy | −3.1 | 0.0 | 0.0 | 0.2 | 1.6 | 4.3 |

Its least eigenvalue is 2.3 GPa, so it resists every strain. Its inverse is the compliance S, and one over the sum of S's upper left nine entries is the static bulk modulus under even pressure, 11.3 GPa.

### Grüneisen parameters

The force constants were calculated again in each of the twelve strained cells. A mode with eigenvector e and angular frequency ω then has γᵢ = −⟨e|∂D/∂εᵢ|e⟩/(2ω²) = −∂ln ω/∂εᵢ, where D is the dynamical matrix, and its volume parameter is the mean of γ along x, y and z. The optical modes at Γ are these. Modes within 0.005 THz share their mean. No separate long-range electric term is added to the phonons, so the splitting of longitudinal from transverse optical modes is missing at Γ and rough near it.

| Mode | THz | Mostly | γ xx | γ yy | γ zz | γ volume |
| --- | --- | --- | --- | --- | --- | --- |
| 4 | 0.81 | Cl 93% | 3.91 | −1.33 | 6.42 | 3.00 |
| 5 | 0.86 | Cl 92% | 6.77 | 1.99 | 2.18 | 3.65 |
| 6 | 1.14 | Cl 72% | 5.29 | 2.67 | 2.87 | 3.61 |
| 7 | 1.33 | Cl 61% | 2.11 | 2.12 | 2.35 | 2.20 |
| 8 | 1.54 | Cl 68% | 5.85 | 1.99 | 1.07 | 2.97 |
| 9 | 1.85 | Cl 73% | 1.67 | 1.16 | 2.62 | 1.82 |
| 10 | 1.88 | Cl 56% | 1.10 | 1.73 | 4.66 | 2.50 |
| 11 | 2.16 | Cl 65% | 1.25 | 2.26 | 2.33 | 1.94 |
| 12 | 2.63 | Cl 54% | 0.10 | 0.79 | 1.56 | 0.82 |
| 13 | 2.66 | Cl 75% | 0.46 | 1.21 | 0.41 | 0.69 |
| 14 | 2.75 | Cl 60% | 1.20 | 0.95 | 0.59 | 0.91 |
| 15 | 2.86 | Cl 68% | −0.21 | 0.14 | 0.81 | 0.25 |
| 16 | 2.91 | Cl 68% | 0.37 | 0.24 | 1.72 | 0.78 |
| 17 | 3.12 | Pd 62% | 0.51 | 0.09 | 0.22 | 0.27 |
| 18 | 3.37 | Cl 48% | −0.09 | −0.39 | 1.37 | 0.29 |
| 19 | 3.49 | Cl 94% | 0.24 | −0.02 | 1.12 | 0.45 |
| 20 | 3.50 | Cl 66% | 0.24 | −0.02 | 1.12 | 0.45 |
| 21 | 3.96 | Cl 87% | 0.87 | 0.60 | 0.13 | 0.53 |
| 22 | 4.07 | Cl 51% | 0.12 | −0.04 | 0.72 | 0.27 |
| 23 | 4.19 | Cl 96% | 1.09 | 0.38 | 1.03 | 0.83 |
| 24 | 4.24 | Cl 78% | 0.25 | 0.19 | 0.72 | 0.39 |
| 25 | 4.49 | Cl 64% | 0.65 | 0.03 | 0.20 | 0.29 |
| 26 | 4.50 | Cl 71% | 0.32 | 0.31 | 0.46 | 0.36 |
| 27 | 4.96 | Cl 58% | 0.10 | 0.07 | 0.48 | 0.22 |
| 28 | 4.97 | Cl 78% | 0.12 | 0.34 | 0.18 | 0.21 |
| 29 | 5.00 | Cl 67% | 0.37 | −0.02 | 0.27 | 0.21 |
| 30 | 5.06 | Cl 64% | 0.28 | 0.20 | −0.08 | 0.13 |
| 31 | 5.36 | Cl 75% | −0.02 | 0.19 | 0.19 | 0.12 |
| 32 | 5.68 | Cl 80% | 0.50 | 0.24 | 0.19 | 0.31 |
| 33 | 6.93 | Cl 73% | 0.07 | 0.18 | −0.02 | 0.07 |
| 34 | 7.07 | Cl 70% | 0.05 | 0.08 | 0.01 | 0.04 |
| 35 | 7.41 | Cl 97% | 1.26 | 0.10 | 0.05 | 0.47 |
| 36 | 8.39 | Cl 88% | 0.25 | 0.48 | 0.13 | 0.29 |
| 37 | 8.51 | Cl 90% | 0.46 | −0.15 | 0.27 | 0.19 |
| 38 | 8.77 | Cl 77% | 0.34 | 0.52 | −0.08 | 0.26 |
| 39 | 9.04 | Cl 86% | 0.55 | 0.05 | 0.07 | 0.23 |
| 40 | 9.06 | Cl 96% | 0.03 | 0.22 | 0.33 | 0.19 |
| 41 | 9.60 | Cl 96% | 0.03 | 0.27 | 0.14 | 0.15 |
| 42 | 9.71 | Cl 66% | 0.22 | 0.13 | −0.04 | 0.10 |
| 43 | 9.71 | Cl 90% | 0.22 | 0.13 | −0.04 | 0.10 |
| 44 | 10.02 | S 46% | 0.18 | 0.50 | 0.09 | 0.26 |
| 45 | 10.16 | S 50% | 0.12 | 0.54 | 0.10 | 0.25 |
| 46 | 10.19 | Cl 61% | −0.08 | 0.12 | 0.55 | 0.20 |
| 47 | 10.24 | Cl 70% | −0.28 | −0.05 | 0.12 | −0.07 |
| 48 | 10.48 | Cl 58% | 0.11 | 0.14 | 0.09 | 0.12 |
| 49 | 11.24 | Cl 41% | 0.37 | 0.30 | −0.03 | 0.21 |
| 50 | 11.26 | Cl 41% | 0.37 | 0.30 | −0.03 | 0.21 |
| 51 | 15.05 | S 53% | −0.03 | 0.08 | 0.20 | 0.08 |
| 52 | 15.17 | S 53% | 0.00 | 0.06 | 0.20 | 0.09 |
| 53 | 15.36 | S 58% | 0.05 | 0.07 | 0.00 | 0.04 |
| 54 | 15.46 | S 59% | 0.11 | 0.12 | 0.04 | 0.09 |

Over the whole mesh, with the branches numbered by frequency at each wave vector:

| Branch | Range (THz) | Mean γ | Its standard deviation | Heat capacity at 300 K (k) | Mostly |
| --- | --- | --- | --- | --- | --- |
| 1 | 0.11 to 0.76 | 2.15 | 1.43 | 0.999 | Cl 67% |
| 2 | 0.15 to 0.90 | 2.90 | 0.98 | 0.999 | Cl 70% |
| 3 | 0.21 to 1.17 | 2.77 | 0.74 | 0.998 | Cl 73% |
| 4 | 0.79 to 1.22 | 2.96 | 0.52 | 0.998 | Cl 72% |
| 5 | 0.86 to 1.31 | 3.09 | 0.51 | 0.997 | Cl 61% |
| 6 | 1.08 to 1.43 | 2.88 | 0.48 | 0.997 | Cl 64% |
| 7 | 1.21 to 1.59 | 2.60 | 0.56 | 0.996 | Cl 65% |
| 8 | 1.39 to 1.68 | 2.32 | 0.67 | 0.995 | Cl 63% |
| 9 | 1.63 to 1.99 | 1.48 | 0.44 | 0.993 | Cl 62% |
| 10 | 1.83 to 2.09 | 1.56 | 0.54 | 0.992 | Cl 61% |
| 11 | 1.97 to 2.28 | 1.34 | 0.44 | 0.990 | Cl 63% |
| 12 | 2.24 to 2.61 | 1.06 | 0.40 | 0.988 | Cl 63% |
| 13 | 2.41 to 2.71 | 0.90 | 0.17 | 0.986 | Cl 59% |
| 14 | 2.67 to 2.81 | 0.96 | 0.16 | 0.984 | Cl 60% |
| 15 | 2.82 to 2.92 | 0.50 | 0.20 | 0.983 | Cl 65% |
| 16 | 2.87 to 3.01 | 0.78 | 0.21 | 0.982 | Cl 66% |
| 17 | 3.01 to 3.19 | 0.37 | 0.16 | 0.980 | Cl 53% |
| 18 | 3.13 to 3.38 | 0.44 | 0.17 | 0.978 | Cl 51% |
| 19 | 3.40 to 3.57 | 0.47 | 0.14 | 0.974 | Cl 75% |
| 20 | 3.51 to 3.81 | 0.39 | 0.12 | 0.972 | Cl 72% |
| 21 | 3.68 to 4.02 | 0.47 | 0.15 | 0.969 | Cl 74% |
| 22 | 3.95 to 4.13 | 0.32 | 0.15 | 0.966 | Cl 71% |
| 23 | 4.12 to 4.26 | 0.57 | 0.13 | 0.963 | Cl 82% |
| 24 | 4.19 to 4.35 | 0.51 | 0.10 | 0.962 | Cl 80% |
| 25 | 4.33 to 4.51 | 0.49 | 0.15 | 0.959 | Cl 78% |
| 26 | 4.50 to 4.81 | 0.32 | 0.09 | 0.955 | Cl 67% |
| 27 | 4.81 to 4.96 | 0.18 | 0.04 | 0.951 | Cl 67% |
| 28 | 4.90 to 5.03 | 0.20 | 0.05 | 0.949 | Cl 65% |
| 29 | 4.94 to 5.06 | 0.25 | 0.07 | 0.948 | Cl 67% |
| 30 | 5.03 to 5.13 | 0.27 | 0.10 | 0.947 | Cl 71% |
| 31 | 5.18 to 5.37 | 0.14 | 0.03 | 0.943 | Cl 80% |
| 32 | 5.47 to 5.71 | 0.31 | 0.02 | 0.936 | Cl 77% |
| 33 | 6.91 to 6.98 | 0.05 | 0.02 | 0.903 | Cl 72% |
| 34 | 7.01 to 7.10 | 0.09 | 0.02 | 0.901 | Cl 72% |
| 35 | 7.42 to 8.14 | 0.39 | 0.06 | 0.881 | Cl 90% |
| 36 | 8.35 to 8.45 | 0.22 | 0.04 | 0.862 | Cl 90% |
| 37 | 8.41 to 8.51 | 0.22 | 0.03 | 0.860 | Cl 89% |
| 38 | 8.64 to 8.82 | 0.24 | 0.01 | 0.852 | Cl 82% |
| 39 | 8.92 to 9.08 | 0.18 | 0.02 | 0.844 | Cl 89% |
| 40 | 8.99 to 9.13 | 0.19 | 0.01 | 0.841 | Cl 89% |
| 41 | 9.34 to 9.62 | 0.27 | 0.07 | 0.829 | Cl 91% |
| 42 | 9.65 to 9.73 | 0.00 | 0.03 | 0.822 | Cl 91% |
| 43 | 9.74 to 10.02 | 0.17 | 0.04 | 0.815 | Cl 57% |
| 44 | 10.02 to 10.08 | 0.26 | 0.02 | 0.810 | S 43% |
| 45 | 10.12 to 10.18 | 0.17 | 0.05 | 0.807 | Cl 47% |
| 46 | 10.17 to 10.29 | 0.13 | 0.10 | 0.804 | Cl 60% |
| 47 | 10.24 to 10.44 | 0.04 | 0.09 | 0.801 | Cl 64% |
| 48 | 10.44 to 10.61 | 0.10 | 0.02 | 0.794 | Cl 58% |
| 49 | 11.21 to 11.35 | 0.21 | 0.01 | 0.768 | Cl 43% |
| 50 | 11.26 to 11.39 | 0.21 | 0.01 | 0.766 | Cl 43% |
| 51 | 15.05 to 15.16 | 0.09 | 0.01 | 0.628 | S 53% |
| 52 | 15.13 to 15.25 | 0.10 | 0.02 | 0.626 | S 53% |
| 53 | 15.36 to 15.50 | 0.06 | 0.01 | 0.617 | S 58% |
| 54 | 15.46 to 15.71 | 0.08 | 0.01 | 0.611 | S 59% |

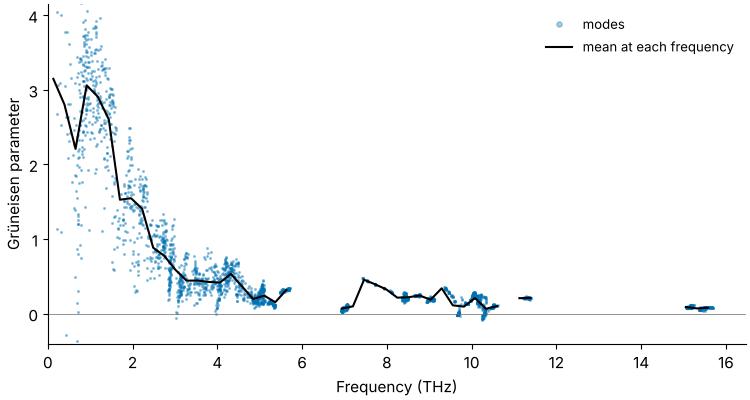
The volume Grüneisen parameters of 2,500 modes of S2 picked at random from the mesh, of which 12 lie outside the plot. A positive one softens as the crystal swells. Modes with a negative one hold 2.1% of the heat capacity at 300 K.

### Expansion to first order

Warming at a fixed cell builds up a thermal pressure, positive in compression, whose slope with temperature is Σ c·γᵢ/V over the modes, where c is a mode's heat capacity. Letting the cell yield turns that into α = S·Σ c·γ/V. At 300 K, Cv = 2.7039 k per atom and V = 24.563 Å³ per atom, so Cv/V = 1.5198 MPa/K.

| Direction | γ, weighted by heat capacity | Thermal pressure's slope (MPa/K) | α (10⁻⁶/K) |
| --- | --- | --- | --- |
| xx | 0.915 | 1.391 | 39.32 |
| yy | 0.511 | 0.777 | 14.67 |
| zz | 0.940 | 1.429 | 49.16 |
| yz | 0.069 | 0.105 | 92.35 |
| xz | 0.082 | 0.125 | 40.00 |
| xy | 0.045 | 0.068 | 26.07 |

The first three add up to a volume coefficient of 103.1×10⁻⁶/K, and the shears are engineering strains. The tensor's principal values are −17.4, 28.5, 92.0×10⁻⁶/K. Zero-point motion alone swells the static cell by 0.68% in volume. The heat capacity at constant pressure adds T·V·α·C·α, which is 0.0816 k per atom at 300 K.

| T (K) | γ = αBV/Cv | α along a (10⁻⁶/K) | along b | along c | α volume | Volume over the static one (%) | Cp (J/(K mol of atoms)) |
| --- | --- | --- | --- | --- | --- | --- | --- |
| 30 | 1.933 | 24.46 | 2.31 | 4.40 | 53.26 | 0.754 | 4.612 |
| 40 | 1.680 | 27.79 | 4.37 | 4.78 | 64.37 | 0.813 | 6.424 |
| 50 | 1.496 | 30.02 | 5.60 | 4.69 | 72.07 | 0.881 | 8.090 |
| 75 | 1.215 | 33.42 | 7.32 | 3.96 | 83.57 | 1.078 | 11.583 |
| 100 | 1.058 | 35.38 | 8.48 | 3.24 | 89.95 | 1.295 | 14.347 |
| 125 | 0.962 | 36.64 | 9.42 | 2.71 | 94.01 | 1.525 | 16.537 |
| 150 | 0.899 | 37.48 | 10.18 | 2.37 | 96.77 | 1.764 | 18.254 |
| 200 | 0.826 | 38.49 | 11.23 | 2.03 | 100.15 | 2.257 | 20.648 |
| 250 | 0.787 | 39.03 | 11.87 | 1.91 | 102.02 | 2.763 | 22.157 |
| 300 | 0.765 | 39.35 | 12.28 | 1.86 | 103.14 | 3.276 | 23.159 |
| 350 | 0.751 | 39.56 | 12.56 | 1.85 | 103.86 | 3.794 | 23.865 |

Under 30 K the mesh is too coarse for the few modes that count. By 400 K the strain from warming has passed 1.7% in the mean or 3% in one direction, and a theory of first order gives no value.

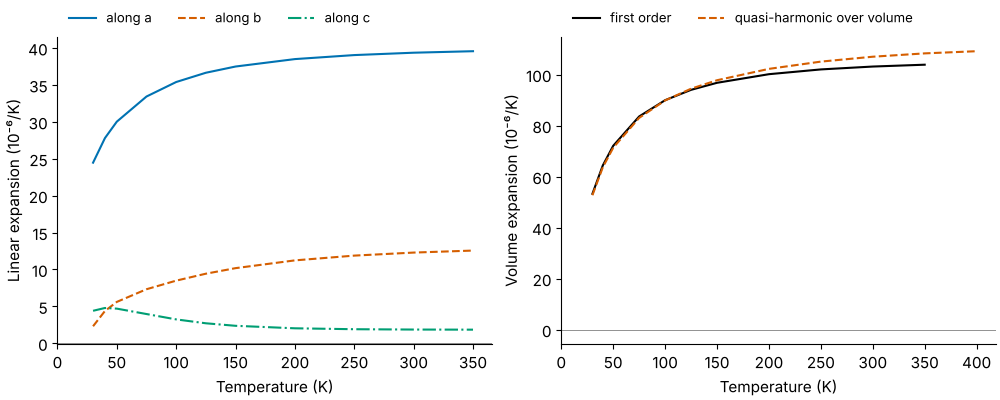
The coefficients of thermal expansion of S2, along the conventional cell's axes to first order (left) and of its volume (right). The first-order curves end before the strain from warming passes 1.7% in the mean or 3% in one direction. The quasi-harmonic curve ends where its least free energy leaves the volumes in the fit, or at 1,000 K.

### The quasi-harmonic approximation over volume

At each of these volumes the cell's shape and the atoms were relaxed in the static potential, and the phonons were calculated again. Energies are in meV per atom, the static one being measured from the static minimum.

| Change (%) | Volume (Å³/atom) | Static energy | Static pressure (GPa) | Lowest mode (THz) | Mean (THz) | Phonons' free energy at 0 K | 300 K | 600 K | 900 K | In the fit |
| --- | --- | --- | --- | --- | --- | --- | --- | --- | --- | --- |
| −3.5 | 23.704 | 1.22 | 0.485 | 0.12 | 6.132 | 38.04 | −19.04 | −152.17 | −324.47 | yes |
| −2.0 | 24.072 | 0.38 | 0.254 | 0.12 | 6.097 | 37.82 | −20.02 | −154.08 | −327.31 | yes |
| −1.0 | 24.318 | 0.09 | 0.120 | 0.12 | 6.078 | 37.71 | −20.58 | −155.16 | −328.93 | yes |
| 0.0 | 24.563 | 0.00 | 0.000 | 0.12 | 6.059 | 37.59 | −21.13 | −156.24 | −330.53 | yes |
| 1.0 | 24.809 | 0.08 | −0.106 | 0.11 | 6.041 | 37.48 | −21.67 | −157.30 | −332.12 | yes |
| 2.0 | 25.055 | 0.32 | −0.198 | 0.11 | 6.025 | 37.37 | −22.18 | −158.30 | −333.61 | yes |
| 3.5 | 25.423 | 0.91 | −0.315 | 0.10 | 6.002 | 37.23 | −22.90 | −159.71 | −335.72 | yes |
| 5.0 | 25.791 | 1.75 | −0.409 | 0.11 | 5.982 | 37.11 | −23.58 | −161.06 | −337.74 | yes |
| 7.0 | 26.283 | −0.11 | −0.340 | 0.12 | 6.061 | 37.60 | −20.11 | −154.14 | −327.38 | no |
| 9.5 | 26.897 | 1.53 | −0.506 | 0.10 | 6.024 | 37.37 | −21.34 | −156.57 | −331.00 | no |

Modes that are imaginary or under 0.1 THz are left out of the sums, and take their entropy with them. So the fit uses the longest run of volumes round the static one in which a real lowest mode keeps a third of its frequency, the share that is left out changes by under 0.05%, the cell relaxed, and the results lie on smooth curves.

The static energy is fitted by a third-order Birch–Murnaghan curve, which gives the calculated pressures within 0.01 GPa, and the phonons' free energy by a parabola, which misses it at 300 K by at most 0.033 meV per atom. Their sum F is least at the equilibrium volume. There B = V·∂²F/∂V², α = (∂s/∂V)/B with s the entropy, and Cp = Cv + T·V·B·α².

| T (K) | Volume (Å³/atom) | B (GPa) | α volume (10⁻⁶/K) | The same to first order | Cp (J/(K mol of atoms)) |
| --- | --- | --- | --- | --- | --- |
| 0 | 24.7261 | 10.9 | 0.0 | 0.0 | 0.000 |
| 50 | 24.7757 | 10.7 | 71.3 | 72.1 | 8.118 |
| 75 | 24.8237 | 10.6 | 83.0 | 83.6 | 11.591 |
| 100 | 24.8780 | 10.4 | 89.9 | 90.0 | 14.337 |
| 125 | 24.9354 | 10.2 | 94.5 | 94.0 | 16.508 |
| 150 | 24.9955 | 10.0 | 97.8 | 96.8 | 18.205 |
| 200 | 25.1207 | 9.7 | 102.2 | 100.1 | 20.559 |
| 250 | 25.2517 | 9.4 | 105.1 | 102.0 | 22.025 |
| 300 | 25.3859 | 9.0 | 107.0 | 103.1 | 22.981 |
| 350 | 25.5226 | 8.7 | 108.3 | 103.9 | 23.638 |
| 400 | 25.6620 | 8.5 | 109.2 | none | 24.110 |

By 450 K the least free energy has left the volumes in the fit, and no value is given.

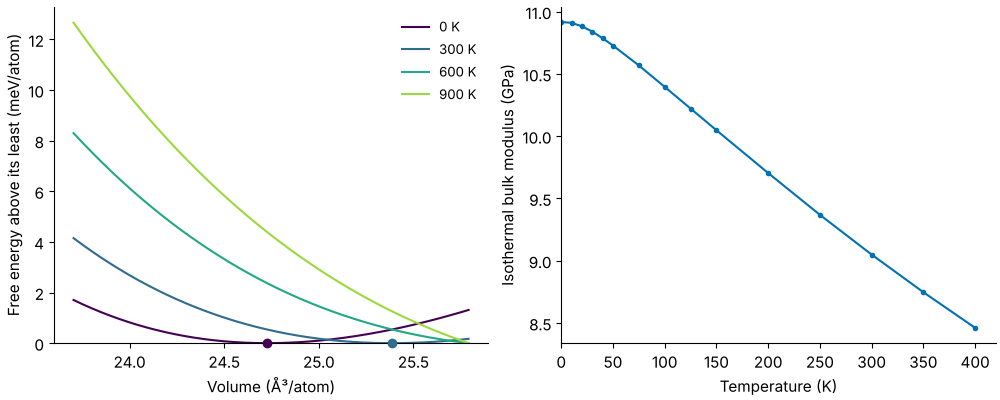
The fitted quasi-harmonic free energy of S2 against volume, each curve measured from its own lowest value, with a dot on each minimum that lies inside the range (left). The bulk modulus is the curvature at the minimum (right).

### Error bars

The first-order calculation was repeated with a supercell of 720 atoms, a mesh of 8×8×6 and strains of ±1.0%. Its lowest mode is 0.09 THz. At 300 K the two runs give the following.

| Run | α along a (10⁻⁶/K) | along b | along c | α volume | γ = αBV/Cv | Static B (GPa) | Cp (J/(K mol of atoms)) | Entropy (J/(K mol of atoms)) |
| --- | --- | --- | --- | --- | --- | --- | --- | --- |
| Main | 39.35 | 12.28 | 1.86 | 103.14 | 0.76 | 11.27 | 23.16 | 34.46 |
| Repeated | 35.63 | 18.11 | 15.50 | 104.60 | 0.78 | 11.30 | 23.13 | 34.46 |

The fit over volume was repeated without an outer volume.

| Fit | B (GPa) | α volume (10⁻⁶/K) |
| --- | --- | --- |
| All volumes | 9.05 | 106.99 |
| Without the smallest | 8.67 | 112.93 |
| Without the largest | 9.29 | 102.56 |

The potential was tested against r²SCAN+rVV10 in a cell of 18 atoms of S2, at rest and with every atom moved at random by about 0.06 Å along each axis, one way and then the opposite way. The part of the forces that changes sign is harmonic, and the part that keeps its sign is anharmonic.

| Part | DFT's rms force (eV/Å) | The potential's over DFT's, by least squares | Rms miss |
| --- | --- | --- | --- |
| Harmonic | 0.6578 | 1.08 | 9% |
| Anharmonic | 0.1111 | 1.03 | 8% |

Scaling each set of constants to match DFT gives a further row. The expansion goes as the cubic constants over the square of the harmonic ones, γ as their plain ratio, B as the harmonic ones, and the entropy as −1.5R times their logarithm.

| Value | Source | Arithmetic | Change |
| --- | --- | --- | --- |
| Volume expansion, first order (10⁻⁶/K) | supercell, mesh and strain | 104.60 − 103.14 | 1.46 |
| Volume expansion, first order (10⁻⁶/K) | the two theories | 106.99 − 103.14 | 3.85 |
| Volume expansion, first order (10⁻⁶/K) | the potential against DFT | 103.14 × (1.08²/1.03 − 1) | 13.66 |
| Volume expansion, quasi-harmonic over volume (10⁻⁶/K) | the two theories | 103.14 − 106.99 | −3.85 |
| Volume expansion, quasi-harmonic over volume (10⁻⁶/K) | the fit's range | 112.93 − 106.99 | 5.94 |
| Volume expansion, quasi-harmonic over volume (10⁻⁶/K) | the potential against DFT | 106.99 × (1.08²/1.03 − 1) | 14.17 |
| Grüneisen parameter, αBV/Cv | supercell, mesh and strain | 0.78 − 0.76 | 0.02 |
| Grüneisen parameter, αBV/Cv | the two theories | 3.85 × 0.0074, which is BV/Cv in 10⁶ K | 0.03 |
| Grüneisen parameter, αBV/Cv | the potential against DFT | 0.76 × (1.08/1.03 − 1) | 0.04 |
| Cp (J/(K mol of atoms)) | supercell, mesh and strain | 23.13 − 23.16 | −0.03 |
| Cp (J/(K mol of atoms)) | the expansion's bar | 2 × 14.27/137.92 × 0.68, which is Cp − Cv; 137.92 is the sum of the principal expansions without their signs | 0.14 |
| Vibrational entropy (J/(K mol of atoms)) | supercell, mesh and strain | 34.46 − 34.46 | 0.00 |
| Vibrational entropy (J/(K mol of atoms)) | the potential against DFT | 1.5R × ln 1.08 | 0.96 |
| Static bulk modulus (GPa) | supercell, mesh and strain | 11.30 − 11.27 | 0.03 |
| Static bulk modulus (GPa) | the potential against DFT | 11.27 × (1/1.08 − 1) | −0.83 |
| Bulk modulus, quasi-harmonic over volume (GPa) | the fit's range | 8.67 − 9.05 | −0.38 |
| Bulk modulus, quasi-harmonic over volume (GPa) | the potential against DFT | 9.05 × (1/1.08 − 1) | −0.67 |

A value's bar is the root of the sum of the squares of its changes, and at least one in the last place that is printed.

## The polymorph's values

| At 300 K | Value | Error bar | The bar covers |
| --- | --- | --- | --- |
| Volume expansion, first order (10⁻⁶/K) | 103.1 | ±14.3 | supercell, mesh and strain; the two theories; the potential against DFT |
| Volume expansion, quasi-harmonic over volume (10⁻⁶/K) | 107.0 | ±15.8 | the two theories; the fit's range; the potential against DFT |
| Grüneisen parameter, αBV/Cv | 0.76 | ±0.05 | supercell, mesh and strain; the two theories; the potential against DFT |
| Cp (J/(K mol of atoms)) | 23.16 | ±0.14 | supercell, mesh and strain; the expansion's bar |
| Vibrational entropy (J/(K mol of atoms)) | 34.46 | ±0.96 | supercell, mesh and strain; the potential against DFT |
| Static bulk modulus (GPa) | 11.3 | ±0.8 | supercell, mesh and strain; the potential against DFT |
| Bulk modulus, quasi-harmonic over volume (GPa) | 9.0 | ±0.8 | the fit's range; the potential against DFT |
| Cp (J/(g K)) | 0.455 | ±0.003 | supercell, mesh and strain; the expansion's bar |
| Debye temperature of the hot limit, from the mean square frequency (K) | 455 | not calculated | nothing |

The linear expansion of S2 at 300 K, to first order and in 10⁻⁶/K, is:

| Run | Along a | Along b | Along c | Least principal value | Middle | Greatest |
| --- | --- | --- | --- | --- | --- | --- |
| Main | 39.4 | 12.3 | 1.9 | −17.4 | 28.5 | 92.0 |
| Repeated with other settings | 35.6 | 18.1 | 15.5 | 0.1 | 27.1 | 77.4 |

As a test, six supercells were drawn from the harmonic phonons' own distribution of displacements, with zero-point motion. This is the rms force that the harmonic constants miss in them, as a share of the whole, at the first of 100, 300 and 600 K where it passes 40%. The test's supercell is smaller than the phonons', and has harmonic constants of its own. A large share need not shift an element's mean frequency much.

| T (K) | All atoms of S2 | S | Cl | Pd |
| --- | --- | --- | --- | --- |
| 300 | 40% | 46% | 46% | 21% |

No bar covers anharmonicity beyond the quasi-harmonic level or the functional's error. The test against DFT enters only as overall ratios of the forces in a fixed cell, and strains nothing, so the potential's error can be far over these bars, most of all in the bulk modulus. In S2 40% of the rms force at 300 K isn't harmonic, so its values at that temperature and above are rough. No separate long-range electric term is added to the phonons, so the splitting of longitudinal from transverse optical modes is missing at Γ and rough near it. Values above room temperature assume that the phase survives.
